# Adsorption of small molecules: Mn3VSb3O13, polymorph F3

The nominal charges in Mn3VSb3O13 are Mn +2, V +5, Sb +5 and O -2.

## Set-up

The slabs are cut from polymorph F3, in its state F3-1, as DFT relaxed it. Its indices are those of the surface energies.

The adsorption energy is E = E_both − E_slab − E_molecule, which is negative where the molecule binds. It bears on how the crystal takes to air, and on its use as a sensor or a catalyst.

The face is (011), on its best cut. It is the upper side of the (011) slab, whose other side differs and isn't searched. It is in a slab of 120 atoms whose surface cell is 9.83 by 9.94 Å at 99.8°, with one molecule in it. The sites are searched in PET-MAD, an open machine-learned potential trained on r²SCAN, with the D3 dispersion correction added. D3 alone treats Mn as Cu. In each try the molecule is turned at random, lowered at a random place until it touches, and relaxed together with 10 of the slab's atoms. Those over 4 Å under the top are held. So are the magnetic atoms and their nearest neighbours, out to 1.15 times each one's shortest distance, where PET-OMat had relaxed them, since PET-MAD has no spin. Any binding to them is therefore unsure, in either direction. Water is also started split, as OH and H. A molecule counts as split if its own bonds have changed. After each try the molecule is taken away and the face relaxed again. If that lies over 0.05 eV under the clean face, the molecule has also set off a change of the face, and E_slab is the changed face's energy. A try doesn't count if it gains over 6 eV, if it only swaps an H with the slab, or if the molecule or a piece of it ends over 4.5 Å from the slab.

## The search

PET-MAD returned −916.8709 eV for the clean slab, and the following for the molecules alone.

| Molecule | Energy (eV) | Bonds (Å) |
| --- | --- | --- |
| H₂O | −15.3019 | O–H 0.96, O–H 0.96 |
| CO₂ | −24.7570 | C–O 1.16, C–O 1.16 |
| CO | −16.0395 | O–C 1.13 |
| NH₃ | −20.7768 | N–H 1.01, N–H 1.01, N–H 1.01 |

### H₂O

The contacts are the shortest distance from each of the molecule's elements to the slab, and name the molecule's atom first. The height is its mean above the face's outermost atom.

| Started | Ended | Energy (eV) | E_slab (eV) | Adsorption energy (eV) | Its bonds (Å) | Closest contacts (Å) | Height (Å) | Face's largest move (Å) | Counts |
| --- | --- | --- | --- | --- | --- | --- | --- | --- | --- |
| split | split | −933.9352 | −916.8709 | −1.762 | O–H 0.96 | H–O 0.98, O–Mn 1.84 | 0.10 | 0.17 | yes |
| whole | whole | −933.3255 | −916.8709 | −1.153 | O–H 0.97, O–H 1.00 | H–O 1.69, O–Mn 2.05 | 0.61 | 0.07 | yes |
| split | split | −933.2393 | −916.8709 | −1.066 | O–H 0.97 | H–Mn 1.52, O–Mn 1.83 | 0.39 | 0.09 | yes |
| whole | whole | −933.1971 | −916.8709 | −1.024 | O–H 0.97, O–H 1.02 | H–O 1.55, O–Mn 2.10 | 0.78 | 0.04 | yes |
| whole | whole | −933.0617 | −916.8709 | −0.889 | O–H 0.98, O–H 0.98 | H–O 1.86, O–Sb 2.44 | 0.64 | 0.11 | yes |
| whole | whole | −933.0616 | −916.8709 | −0.889 | O–H 0.98, O–H 0.98 | H–O 1.85, O–Sb 2.45 | 0.64 | 0.11 | yes |
| whole | whole | −933.0614 | −916.8709 | −0.889 | O–H 0.98, O–H 0.98 | H–O 1.85, O–Sb 2.45 | 0.64 | 0.11 | yes |
| whole | whole | −932.8805 | −916.8709 | −0.708 | O–H 0.96, O–H 0.98 | H–O 1.86, O–Sb 2.51 | 0.98 | 0.08 | yes |
| whole | whole | −932.8805 | −916.8709 | −0.708 | O–H 0.96, O–H 0.98 | H–O 1.85, O–Sb 2.51 | 0.98 | 0.08 | yes |
| whole | whole | −932.8805 | −916.8709 | −0.708 | O–H 0.96, O–H 0.98 | H–O 1.86, O–Sb 2.51 | 0.97 | 0.07 | yes |
| whole | whole | −932.8804 | −916.8709 | −0.708 | O–H 0.96, O–H 0.98 | H–O 1.87, O–Sb 2.51 | 0.97 | 0.07 | yes |
| split | split | −932.6189 | −916.8709 | −0.446 | O–H 0.97 | H–O 0.98, O–Sb 1.97 | 0.16 | 0.44 | yes |
| whole | whole | −932.5358 | −916.8709 | −0.363 | O–H 0.96, O–H 0.98 | H–O 1.81, O–O 2.76 | 1.61 | 0.04 | yes |
| whole | whole | −932.4583 | −916.8709 | −0.285 | O–H 0.96, O–H 0.97 | H–O 1.84, O–O 2.80 | 1.50 | 0.04 | yes |
| whole | whole | −932.4094 | −916.8709 | −0.237 | O–H 0.96, O–H 0.97 | H–O 1.80, O–O 2.73 | 2.21 | 0.03 | yes |
| whole | whole | −932.4091 | −916.8709 | −0.236 | O–H 0.96, O–H 0.97 | H–O 1.82, O–O 2.75 | 2.35 | 0.03 | yes |
| whole | whole | −932.1644 | −916.8709 | 0.008 | O–H 0.96, O–H 0.96 | H–Sb 3.24, O–Sb 3.85 | 3.39 | 0.02 | yes |
| split | split | −932.0609 | −916.8709 | 0.112 | O–H 0.96 | H–Sb 1.70, O–Mn 1.85 | 0.82 | 0.18 | yes |
| split | split | −932.0603 | −916.8709 | 0.113 | O–H 0.99 | H–O 0.99, O–Sb 1.94 | 0.42 | 0.28 | yes |
| split | split | −932.0370 | −916.8709 | 0.136 | O–H 0.99 | H–O 0.97, O–Sb 1.97 | 1.07 | 0.16 | yes |
| split | split | −931.7213 | −916.8709 | 0.452 | O–H 0.97 | H–O 0.98, O–Sb 1.95 | 0.38 | 0.28 | yes |
| split | split | −931.4864 | −916.8709 | 0.686 | O–H 0.98 | H–O 0.97, O–Sb 1.96 | 0.51 | 0.33 | yes |
| split | split | −931.3015 | −916.8709 | 0.871 | O–H 0.96 | H–O 0.97, O–Sb 1.97 | 0.48 | 0.96 | yes |
| split | split | −931.0248 | −916.8709 | 1.148 | O–H 0.96 | H–O 1.48, O–Sb 1.95 | 0.53 | 0.15 | yes, though still falling |
| split | split | −928.8547 | −916.8709 | 3.318 | O–H 0.99 | H–O 0.99, O–O 1.45 | −0.40 | 0.74 | yes |
| split | split | −928.7221 | −916.8709 | 3.451 | O–H 0.97 | O–O 1.52, H–Sb 1.74 | 1.29 | 0.21 | yes |
| split | split | −928.1549 | −916.8709 | 4.018 | O–H 0.98 | O–O 1.45, H–Sb 1.79 | 0.69 | 0.29 | yes |
| split | split | −928.0926 | −916.8709 | 4.080 | O–H 0.97 | O–O 1.45, H–Sb 1.71 | 0.89 | 0.30 | yes |

### CO₂

| Started | Ended | Energy (eV) | E_slab (eV) | Adsorption energy (eV) | Its bonds (Å) | Closest contacts (Å) | Height (Å) | Face's largest move (Å) | Counts |
| --- | --- | --- | --- | --- | --- | --- | --- | --- | --- |
| whole | whole | −943.0499 | −916.8709 | −1.422 | C–O 1.19, C–O 1.32 | C–O 1.38, O–Mn 1.88 | 1.21 | 0.21 | yes |
| whole | whole | −942.1755 | −916.8709 | −0.548 | C–O 1.15, C–O 1.19 | O–Mn 2.15, C–O 2.19 | 1.42 | 0.05 | yes, though still falling |
| whole | whole | −942.0136 | −916.8709 | −0.386 | C–O 1.16, C–O 1.16 | C–O 2.86, O–O 3.05 | 1.94 | 0.06 | yes |
| whole | whole | −942.0052 | −916.8709 | −0.377 | C–O 1.16, C–O 1.16 | C–O 2.93, O–O 3.08 | 1.99 | 0.04 | yes |
| whole | whole | −942.0000 | −916.8709 | −0.372 | C–O 1.16, C–O 1.16 | C–O 3.04, O–O 3.10 | 1.93 | 0.02 | yes |
| whole | whole | −941.9870 | −916.8709 | −0.359 | C–O 1.16, C–O 1.16 | C–O 2.92, O–O 3.04 | 1.97 | 0.02 | yes |
| whole | whole | −941.9332 | −916.8709 | −0.305 | C–O 1.16, C–O 1.16 | C–O 3.08, O–O 3.26 | 2.08 | 0.04 | yes |
| whole | whole | −941.9281 | −916.8709 | −0.300 | C–O 1.16, C–O 1.16 | C–O 2.78, O–O 3.01 | 2.71 | 0.02 | yes |
| whole | whole | −941.8986 | −916.8709 | −0.271 | C–O 1.16, C–O 1.16 | O–O 3.19, C–O 3.32 | 2.31 | 0.03 | yes |
| whole | whole | −941.8732 | −916.8709 | −0.245 | C–O 1.16, C–O 1.16 | C–O 3.07, O–O 3.25 | 2.91 | 0.02 | yes |
| whole | whole | −941.8556 | −916.8709 | −0.228 | C–O 1.16, C–O 1.16 | O–O 3.92, C–Sb 3.94 | 3.36 | 0.04 | yes |
| whole | whole | −941.8458 | −916.8709 | −0.218 | C–O 1.16, C–O 1.16 | C–O 3.54, O–O 3.54 | 3.39 | 0.03 | yes |
| whole | whole | −941.8134 | −916.8709 | −0.185 | C–O 1.16, C–O 1.16 | O–Sb 3.72, C–O 3.88 | 3.37 | 0.02 | yes |
| whole | whole | −941.7778 | −916.8709 | −0.150 | C–O 1.16, C–O 1.16 | O–Sb 3.92, C–Sb 4.13 | 3.84 | 0.01 | yes |

### CO

| Started | Ended | Energy (eV) | E_slab (eV) | Adsorption energy (eV) | Its bonds (Å) | Closest contacts (Å) | Height (Å) | Face's largest move (Å) | Counts |
| --- | --- | --- | --- | --- | --- | --- | --- | --- | --- |
| whole | whole | −933.0479 | −916.8709 | −0.138 | O–C 1.13 | C–O 3.01, O–O 3.17 | 2.14 | 0.02 | yes |
| whole | whole | −933.0466 | −916.8709 | −0.136 | O–C 1.13 | C–O 3.17, O–Sb 3.40 | 2.16 | 0.01 | yes |
| whole | whole | −933.0292 | −916.8709 | −0.119 | O–C 1.13 | C–O 3.09, O–O 3.35 | 2.17 | 0.03 | yes |
| whole | whole | −933.0275 | −916.8709 | −0.117 | O–C 1.13 | C–O 3.17, O–O 3.33 | 2.16 | 0.02 | yes |
| whole | whole | −933.0261 | −916.8709 | −0.116 | O–C 1.13 | C–O 3.03, O–O 3.19 | 2.22 | 0.02 | yes |
| whole | whole | −933.0212 | −916.8709 | −0.111 | O–C 1.13 | C–O 2.99, O–O 3.21 | 2.19 | 0.03 | yes |
| whole | whole | −933.0026 | −916.8709 | −0.092 | O–C 1.13 | C–O 3.54, O–O 3.73 | 2.48 | 0.01 | yes |
| whole | whole | −932.9988 | −916.8709 | −0.088 | O–C 1.13 | C–O 3.26, O–O 3.37 | 2.82 | 0.01 | yes |
| whole | whole | −932.9901 | −916.8709 | −0.080 | O–C 1.13 | C–O 3.38, O–O 3.46 | 2.39 | 0.01 | yes |
| whole | whole | −932.9744 | −916.8709 | −0.064 | O–C 1.13 | C–Sb 3.89, O–Sb 4.04 | 3.41 | 0.01 | yes |
| whole | whole | −932.9593 | −916.8709 | −0.049 | O–C 1.13 | O–O 3.36, C–O 3.37 | 3.03 | 0.01 | yes |
| whole | whole | −932.9557 | −916.8709 | −0.045 | O–C 1.13 | C–Sb 4.27, O–Sb 4.31 | 3.95 | 0.03 | yes |
| whole | whole | −932.9545 | −916.8709 | −0.044 | O–C 1.13 | O–O 3.51, C–O 3.64 | 3.35 | 0.01 | yes |
| whole | whole | −932.9417 | −916.8709 | −0.031 | O–C 1.13 | C–O 3.25, O–O 3.37 | 3.00 | 0.01 | yes |

### NH₃

| Started | Ended | Energy (eV) | E_slab (eV) | Adsorption energy (eV) | Its bonds (Å) | Closest contacts (Å) | Height (Å) | Face's largest move (Å) | Counts |
| --- | --- | --- | --- | --- | --- | --- | --- | --- | --- |
| whole | whole | −938.8920 | −916.8709 | −1.244 | N–H 1.01, N–H 1.02, N–H 1.02 | H–O 1.86, N–Mn 2.08 | 0.77 | 0.09 | yes |
| whole | whole | −938.6612 | −916.8709 | −1.013 | N–H 1.01, N–H 1.02, N–H 1.02 | H–O 1.94, N–Sb 2.39 | 1.11 | 0.13 | yes |
| whole | whole | −938.6612 | −916.8709 | −1.013 | N–H 1.01, N–H 1.02, N–H 1.02 | H–O 1.94, N–Sb 2.39 | 1.10 | 0.13 | yes |
| whole | whole | −938.6611 | −916.8709 | −1.013 | N–H 1.01, N–H 1.02, N–H 1.02 | H–O 1.94, N–Sb 2.39 | 1.10 | 0.13 | yes |
| whole | whole | −938.6610 | −916.8709 | −1.013 | N–H 1.01, N–H 1.02, N–H 1.02 | H–O 1.94, N–Sb 2.39 | 1.10 | 0.13 | yes |
| whole | whole | −938.6610 | −916.8709 | −1.013 | N–H 1.01, N–H 1.02, N–H 1.03 | H–O 1.93, N–Sb 2.39 | 1.09 | 0.13 | yes |
| whole | whole | −938.6605 | −916.8709 | −1.013 | N–H 1.01, N–H 1.01, N–H 1.02 | H–O 1.95, N–Sb 2.39 | 1.12 | 0.12 | yes |
| whole | whole | −937.9326 | −916.8709 | −0.285 | N–H 1.01, N–H 1.01, N–H 1.01 | H–O 2.36, N–O 3.00 | 1.75 | 0.05 | yes |
| whole | whole | −937.9175 | −916.8709 | −0.270 | N–H 1.01, N–H 1.01, N–H 1.02 | H–O 2.14, N–O 3.06 | 2.00 | 0.03 | yes |
| whole | whole | −937.8372 | −916.8709 | −0.190 | N–H 1.01, N–H 1.01, N–H 1.01 | H–O 2.25, N–O 3.24 | 2.17 | 0.01 | yes |
| whole | whole | −937.8320 | −916.8709 | −0.184 | N–H 1.01, N–H 1.01, N–H 1.02 | H–O 2.10, N–O 3.04 | 2.59 | 0.02 | yes |
| whole | whole | −937.8258 | −916.8709 | −0.178 | N–H 1.01, N–H 1.01, N–H 1.02 | H–O 2.05, N–O 2.98 | 2.62 | 0.03 | yes |
| whole | whole | −937.8211 | −916.8709 | −0.173 | N–H 1.01, N–H 1.01, N–H 1.02 | H–O 2.21, N–O 3.17 | 2.19 | 0.02 | yes |
| whole | whole | −937.6537 | −916.8709 | −0.006 | N–H 1.01, N–H 1.01, N–H 1.01 | H–O 3.51, N–O 4.09 | 3.92 | 0.01 | yes |

For the most strongly bound try, H₂O, split, E = −933.9352 − (−916.8709) − (−15.3019) = −1.762 eV. The whole search took 8 minutes on a machine with 60 CPU cores.

## Result

| Molecule | PET-MAD (eV) | Closest contacts (Å) |
| --- | --- | --- |
| H₂O, split | −1.76 | H–O 0.98, O–Mn 1.84 |
| CO₂ | −1.42 | C–O 1.38, O–Mn 1.88 |
| NH₃ | −1.24 | H–O 1.86, N–Mn 2.08 |
| H₂O | −1.15 | H–O 1.69, O–Mn 2.05 |
| CO | −0.14 | C–O 3.01, O–O 3.17 |

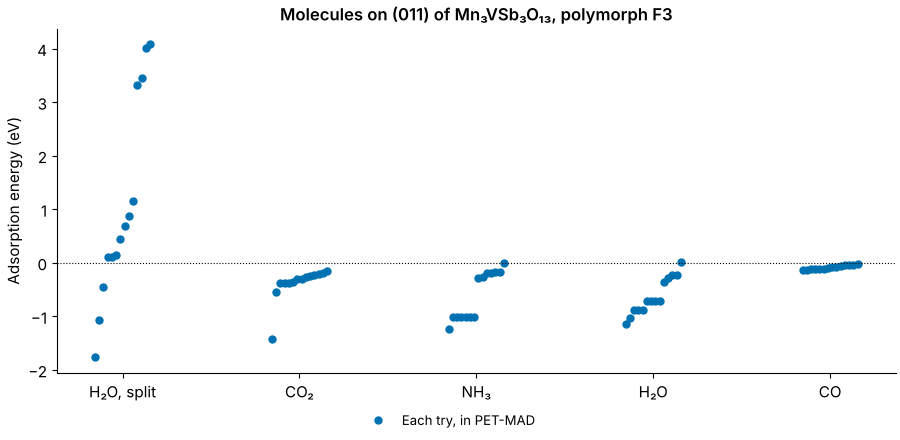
The adsorption energy at the end of each try that counts. Below zero the molecule is bound.

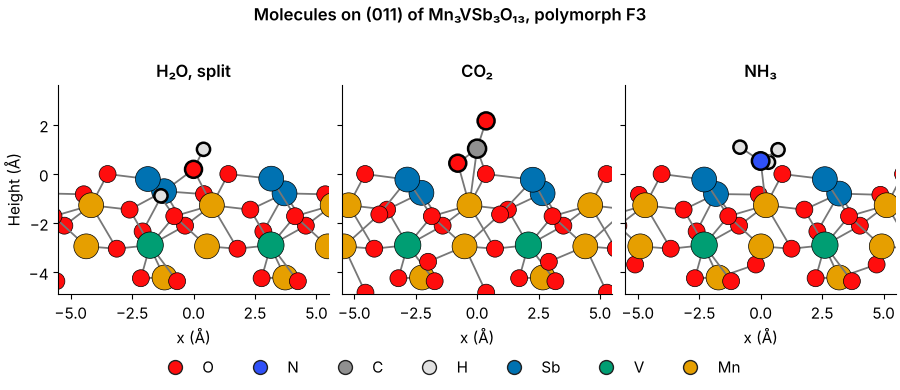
The geometries of the most strongly bound molecules in PET-MAD, seen along y, with a slice of the slab 7.2 Å deep. The molecule's atoms have heavy outlines and are drawn in front, and heights are from the face's outermost atom, which can lie outside the slice.

## Limits

These are static energies at 0 K for one molecule in each cell, with no zero-point energy or entropy. No barrier to splitting was calculated, and a search from random starts can miss the lowest site. Molecules with a spin, such as O₂, were left out, as PET-MAD has none. No try has a value in DFT, so these have no error bar.

## Warnings and later runs

These are from the report's output for this calculation, and apply here too.

PET-MAD usually overbinds CO₂. On other faces, DFT bound it more weakly in 95% of 257 checks, by a median of 0.15 eV, or 28%.
